# Phonon polaritons: LiErAlPbBr9, polymorph F1

The nominal charges in LiErAlPbBr9 are Li +1, Er +3, Al +3, Pb +2 and Br -1.

The state of this polymorph that was run is F1-1.

The modes are from r²SCAN+rVV10, and the response to a field from r²SCAN, in our DFT code. The log of the vibrations tells of the 4f electrons.

Light and a polar vibration of the same frequency mix into a phonon polariton. Its wave vector is k = 2πν√ε(ν), where ε(ν) is ε∞ plus each mode's S/(ν₀² − ν²). The strengths S follow from the Born charges and the modes, and are printed in the log of the infrared spectrum.

With ε∞ of 3.586, 3.253 and 3.471 along x, y and z, and without damping, these give the following. A dash marks a negative permittivity, at which no wave travels. Only the diagonal is used, which is approximate in a crystal of this low symmetry.

| cm⁻¹ | ε xx | ε yy | ε zz | k/2π along x, y, z's fields (cm⁻¹) |
| --- | --- | --- | --- | --- |
| 5.4 | 8.59 | 4.95 | 7.35 | 16 12 15 |
| 10.4 | 8.64 | 4.96 | 7.42 | 31 23 28 |
| 15.4 | 8.74 | 5.00 | 7.56 | 46 34 42 |
| 20.4 | 8.93 | 5.06 | 7.82 | 61 46 57 |
| 25.4 | 9.03 | 5.04 | 7.89 | 76 57 71 |
| 30.4 | 9.26 | 5.21 | 8.37 | 92 69 88 |
| 35.4 | 9.69 | 5.49 | 9.51 | 110 83 109 |
| 40.4 | 10.27 | 5.09 | 12.29 | 129 91 142 |
| 45.4 | 11.02 | 6.11 | 7.48 | 151 112 124 |
| 50.4 | 5.37 | 4.74 | -98.78 | 117 110 – |
| 55.4 | 21.01 | 31.02 | 21.24 | 254 309 255 |
| 60.4 | -12.39 | 4.85 | -1.70 | – 133 – |
| 65.4 | 9.54 | 12.02 | 2.24 | 202 227 98 |
| 70.4 | 16.18 | 4.22 | 4.28 | 283 145 146 |
| 75.4 | -34.38 | 6.43 | 4.14 | – 191 153 |
| 80.4 | -4.00 | 4.62 | 6.18 | – 173 200 |
| 85.4 | -74.51 | -22.52 | -55.83 | – – – |
| 90.4 | 0.47 | 2.72 | 1.82 | 62 149 122 |
| 95.4 | -784.39 | -4.32 | -20.98 | – – – |
| 100.4 | 4.93 | 4.89 | 6.94 | 223 222 265 |
| 105.4 | 6.75 | 5.44 | 8.88 | 274 246 314 |
| 110.4 | 8.45 | 4.63 | -2.49 | 321 238 – |
| 115.4 | -2.24 | -26.96 | 1.56 | – – 144 |
| 120.4 | 10.38 | -2.81 | 4.34 | 388 – 251 |
| 125.4 | 6.79 | 3.00 | 5.46 | 327 217 293 |
| 130.4 | 7.11 | 4.34 | 7.58 | 348 272 359 |
| 135.4 | -6.41 | 5.35 | 11.40 | – 313 457 |
| 140.4 | 2.08 | -5.23 | -26.30 | 202 – – |
| 145.4 | 8.32 | 3.08 | 1.01 | 419 255 146 |
| 150.4 | -42.51 | 4.18 | 4.18 | – 308 308 |
| 155.4 | 38.18 | 6.37 | 11.23 | 960 392 521 |
| 160.4 | -5.48 | 6.41 | 10.01 | – 406 507 |
| 165.4 | -0.72 | 4.21 | 1.95 | – 339 231 |
| 170.4 | -2.34 | -8.59 | 5.83 | – – 412 |
| 175.4 | -1.94 | 0.72 | -5.33 | – 149 – |
| 180.4 | 2.80 | -4.64 | -5.41 | 302 – – |
| 185.4 | 6.94 | 2.00 | 12.03 | 488 262 643 |
| 190.4 | 9.60 | 3.08 | -0.35 | 590 334 – |
| 195.4 | -170.52 | -10.08 | -7.32 | – – – |
| 200.4 | -6.59 | 2.61 | 1.67 | – 324 259 |
| 205.4 | -2.32 | 3.25 | 2.40 | – 370 319 |
| 210.4 | -0.75 | 3.57 | 2.79 | – 398 351 |
| 215.4 | 0.15 | 4.04 | 3.21 | 83 433 386 |
| 220.4 | 0.74 | 4.72 | 3.59 | 190 479 418 |
| 225.4 | 1.21 | 6.43 | 4.10 | 248 572 456 |
| 230.4 | -0.72 | -75.18 | -6.31 | – – – |
| 235.4 | 1.65 | 1.09 | 4.08 | 303 245 475 |
| 240.4 | 1.95 | 2.88 | 4.84 | 335 408 529 |
| 245.4 | 2.27 | 4.48 | 6.12 | 370 519 607 |
| 250.4 | -0.76 | -19.58 | -12.85 | – – – |
| 255.4 | 2.13 | 1.73 | 5.04 | 373 336 573 |
| 260.4 | 2.40 | 3.08 | 8.52 | 404 457 760 |
| 265.4 | 2.03 | 4.74 | -9.41 | 378 578 – |
| 270.4 | 2.36 | -43.63 | -106.90 | 416 – – |
| 275.4 | 2.65 | 0.21 | -3.88 | 448 126 – |
| 280.4 | 2.76 | 1.47 | -0.72 | 466 340 – |
| 285.4 | 2.86 | 1.96 | 0.49 | 482 400 199 |
| 290.4 | 2.94 | 2.24 | 1.15 | 498 435 312 |
| 295.4 | 3.03 | 2.43 | 1.58 | 514 461 372 |
| 300.4 | 3.10 | 2.58 | 1.90 | 529 483 414 |
| 305.4 | 3.18 | 2.70 | 2.14 | 545 502 446 |
| 310.4 | 3.26 | 2.81 | 2.33 | 561 520 474 |
| 315.4 | 3.34 | 2.90 | 2.50 | 577 537 498 |
| 320.4 | 3.43 | 2.99 | 2.64 | 593 554 521 |
| 325.4 | 3.52 | 3.08 | 2.78 | 610 572 543 |
| 330.4 | 3.62 | 3.18 | 2.91 | 629 589 564 |
| 335.4 | 3.74 | 3.30 | 3.05 | 649 609 586 |
| 340.4 | 3.89 | 3.43 | 3.20 | 671 631 609 |
| 345.4 | 4.10 | 3.63 | 3.37 | 699 658 634 |
| 350.4 | 4.43 | 3.93 | 3.63 | 737 695 667 |
| 355.4 | 5.14 | 4.61 | 4.11 | 806 763 721 |
| 360.4 | 9.08 | 8.37 | 6.58 | 1086 1043 924 |
| 365.4 | 0.40 | 0.11 | 1.32 | 231 121 420 |
| 370.4 | 2.77 | 2.45 | 2.81 | 617 579 621 |
| 375.4 | 4.07 | 4.14 | 3.45 | 757 764 698 |
| 380.4 | 2.18 | 0.78 | 3.44 | 561 335 705 |
| 385.4 | 3.21 | 2.30 | 4.15 | 690 584 785 |
| 390.4 | 3.63 | 2.95 | 5.30 | 743 671 899 |
| 395.4 | 4.03 | 3.59 | 10.11 | 794 750 1257 |
| 400.4 | 3.95 | 1.09 | -6.27 | 796 418 – |
| 405.4 | 4.57 | 2.26 | 0.03 | 867 610 67 |
| 410.4 | 5.34 | 2.59 | 1.22 | 949 660 454 |
| 415.4 | 7.01 | 2.87 | 1.77 | 1100 704 552 |
| 420.4 | 17.23 | 3.82 | 2.19 | 1745 821 622 |
| 425.4 | -2.00 | 2.35 | 2.21 | – 652 632 |
| 430.4 | 8.07 | 3.66 | 2.74 | 1223 823 712 |
| 435.4 | -2.39 | 2.00 | 2.18 | – 615 643 |
| 440.4 | 0.32 | 2.41 | 2.40 | 248 684 682 |
| 445.4 | 1.17 | 2.55 | 2.51 | 481 712 705 |
| 450.4 | 1.61 | 2.63 | 2.58 | 572 731 724 |
| 455.4 | 1.90 | 2.69 | 2.64 | 628 746 740 |
| 460.4 | 2.10 | 2.73 | 2.69 | 667 761 755 |
| 465.4 | 2.25 | 2.76 | 2.73 | 698 774 769 |
| 470.4 | 2.37 | 2.79 | 2.77 | 724 786 783 |
| 475.4 | 2.47 | 2.82 | 2.80 | 746 798 796 |
| 480.4 | 2.55 | 2.84 | 2.83 | 766 809 809 |
| 485.4 | 2.61 | 2.86 | 2.86 | 785 821 821 |
| 490.4 | 2.67 | 2.88 | 2.89 | 801 832 833 |
| 495.4 | 2.72 | 2.89 | 2.91 | 817 842 845 |
| 500.4 | 2.77 | 2.91 | 2.93 | 832 853 857 |
| 505.4 | 2.81 | 2.92 | 2.95 | 847 863 868 |
| 510.4 | 2.84 | 2.93 | 2.97 | 860 874 879 |
| 515.4 | 2.87 | 2.94 | 2.98 | 874 884 890 |
| 520.4 | 2.90 | 2.95 | 3.00 | 887 894 901 |
| 525.4 | 2.93 | 2.96 | 3.01 | 899 904 912 |
| 530.4 | 2.96 | 2.97 | 3.03 | 912 914 923 |
| 535.4 | 2.98 | 2.98 | 3.04 | 924 924 934 |
| 540.4 | 3.00 | 2.99 | 3.05 | 936 934 944 |
| 545.4 | 3.02 | 3.00 | 3.07 | 948 944 955 |
| 550.4 | 3.04 | 3.00 | 3.08 | 959 954 965 |

Where some of the whole tensor's principal values are negative and others positive the crystal is hyperbolic, and guides light on cones. These are the ranges over which the number of negative values stays the same, leaving out those narrower than 3 cm⁻¹:

| From (cm⁻¹) | To (cm⁻¹) | Signs |
| --- | --- | --- |
| 79 | 82 | one principal value negative |
| 140 | 145 | one principal value negative |
| 179 | 185 | one principal value negative |
| 186 | 193 | one principal value negative |
| 195 | 216 | one principal value negative |
| 230 | 235 | one principal value negative |
| 250 | 255 | one principal value negative |
| 270 | 286 | one principal value negative |
| 362 | 369 | one principal value negative |
| 378 | 382 | one principal value negative |
| 398 | 406 | one principal value negative |
| 422 | 426 | one principal value negative |
| 432 | 440 | one principal value negative |

A flat face binds a surface polariton near where ε rises through −1, and a small sphere resonates where it rises through −2. Taking each axis as if it were isotropic, and leaving out crossings that lie within 1 cm⁻¹ of a mode with strength along that axis:

| Axis | ε = −1 (cm⁻¹) | ε = −2 (cm⁻¹) |
| --- | --- | --- |
| x | 81, 152, 165, 176, 365, 426, 437 | 81, 152, 164, 206, 364, 425, 436 |
| y | 121, 141, 171, 181, 233, 252, 274, 365, 379 | 141, 171, 181, 233, 252, 273, 364 |
| z | 87, 111, 144, 159, 176, 181, 190, 251, 266, 280, 364, 403 | 143, 159, 176, 181, 189, 266, 278, 364, 402 |

With a break of under 0.5 cm⁻¹ taken as none, the widest band in which ε is under −1 is 195.2–209.4 cm⁻¹ along x, 270.1–273.7 cm⁻¹ along y and 270.1–279.6 cm⁻¹ along z. Such a band can end within 1 cm⁻¹ of a mode, and so at a crossing that the table leaves out.

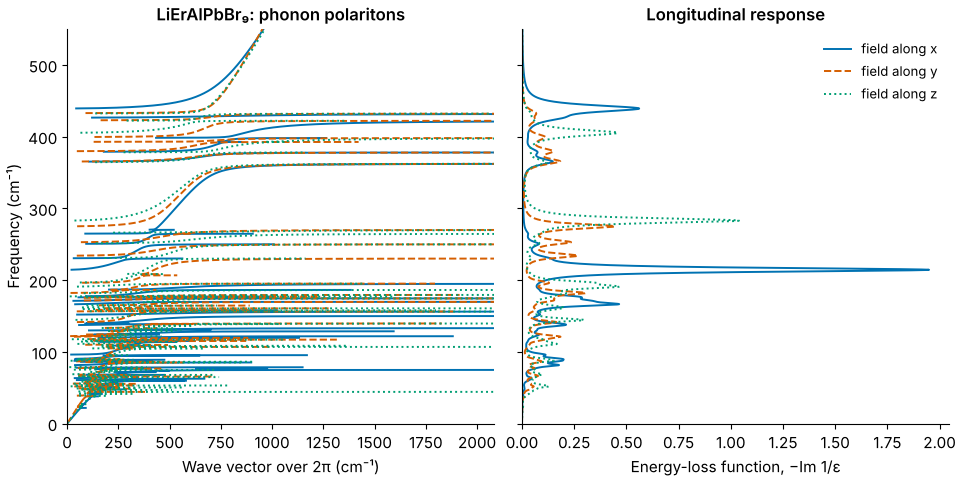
Left: the dispersion of light in polymorph F1 of LiErAlPbBr9, without damping, for a field along each Cartesian axis. No wave travels where a curve is missing. Right: the energy-loss function with the assumed widths, which peaks at the longitudinal frequencies.

The widest ranges over which it is hyperbolic without a break, on a grid with steps of 0.09 cm⁻¹, are 195–216, 270–286 and 156–167 cm⁻¹.
